# The statistical mechanics of In2Ni3Si3

The nominal charges in In2Ni3Si3 are In +3, Ni +2 and Si -4. This works out the orderings within each of its polymorphs, which polymorph is lowest at each temperature, and whether it would split into other compounds. These energies come from a learned interatomic potential, not from DFT, and are for static structures at zero pressure. Heights are in meV per atom above the lowest state that the search found. A structure is given by its space group, its conventional cell in Å and degrees, and one atom of each site, with its Wyckoff position and fractional coordinates. Wave vectors and meshes refer to the primitive cell that was calculated, which isn't always the one printed. An atom's neighbours are those within 1.2 times the distance of its nearest, with each distance scaled by the two atoms' covalent radii, and any within the sum of those radii.

## Exchanges

The energy in eV to exchange two atoms and relax, from the cheapest to the dearest exchange tried:
In S1, in a cell of 64 atoms: Ni with In, 1.46 to 3.38.
In S3, in a cell of 64 atoms: Ni with In, 0.85 to 2.35.
In S4, in a cell of 64 atoms: Ni with In, 1.27 to 2.67.
In S5, in a cell of 64 atoms: Ni with In, 1.87 to 2.86.
In S6, in a cell of 64 atoms: Ni with In, 1.20 to 3.06.
In S7, in a cell of 64 atoms: Ni with In, 1.18 to 2.86.
In S8, in a cell of 64 atoms: Ni with In, 1.63 to 3.03.
In S9, in a cell of 64 atoms: Ni with In, 0.61 to 3.22.
In S10, in a cell of 64 atoms: Ni with In, 0.48 to 3.67.
In S11, in a cell of 64 atoms: Ni with In, 0.85 to 3.32.
In S12, in a cell of 64 atoms: Ni with In, 1.09 to 3.67.
In S13, in a cell of 64 atoms: Ni with In, 0.98 to 3.07.

## Competing phases

64 phases of these elements were relaxed in the same potential. They are known or predicted structures, some with an element swapped. The lowest mixture of them with the composition In2Ni3Si3, by shares of the atoms, with formation energies in eV per atom:
0.7500 of SiNi (Pnma), -0.4781
0.2500 of In (I4/mmm), 0.0000
The mixture's formation energy is -0.3586 and that of the lowest state of In2Ni3Si3 is -0.2827 eV per atom, so the crystal lies 75.9 meV/atom above the mixture at 0 K, without zero-point energy. At 0 K in this potential, In2Ni3Si3 is unstable against decomposition into SiNi and In. A competing phase that the list lacks would raise that height.

Other phases, with the space group that each started in, its formation energy in eV per atom and its height in meV per atom above that mixture's plane, which isn't unique, as the mixture has fewer phases than elements:
Si (Fd-3m) 0.000, 0
Si2Ni (Fm-3m) -0.315, +3
In (P63/mmc) 0.004, +4
In (R-3m) 0.006, +6
Si (P63/mmc) 0.014, +14
In (I-43m) 0.015, +15
Si3Ni2 (P63/mmc) -0.355, +28
SiNi (Pbam) -0.441, +37
SiNi (Pmmn) -0.429, +49
Si8Ni7 (P2/m) -0.396, +50
Si4Ni3 (C2/m) -0.358, +52
Si2Ni3 (Cmcm) -0.513, +60
Si5Ni6 (P21/m) -0.456, +65
In5Ni (Pmma) -0.079, +81
In7Ni3 (Im-3m) -0.201, +86
SiNi2 (Pnma) -0.551, +87
SiNi2 (P-62m) -0.546, +92
In5Ni (I4/mcm) -0.062, +98
Si3Ni5 (C2/c) -0.500, +98
Si3Ni5 (P63/mcm) -0.496, +101
Si12Ni19 (C2) -0.485, +102
Si (P63/mmc) 0.103, +103
In6Ni (P4/mmm) -0.031, +105
Si2Ni3 (Pnma) -0.467, +107
In2Ni (Fddd) -0.207, +111
In3Ni (Pnma) -0.126, +113
SiNi (P63/mmc) -0.359, +119
In3Ni2 (P-3m1) -0.254, +129
In3Ni (P42/mnm) -0.110, +129
SiNi2 (P63/mmc) -0.503, +135
In2Ni (Fm-3m) -0.184, +135
Si3Ni7 (C2/m) -0.485, +185
Si2Ni5 (P63cm) -0.495, +188
Si12Ni31 (P321) -0.491, +199
InNi (P6/mmm) -0.245, +234
Si9Ni25 (P-3) -0.466, +237
InNi (C2/m) -0.227, +251
SiNi3 (Pm-3m) -0.454, +263
InNi (Pm-3m) -0.204, +274
SiNi3 (P63/mmc) -0.429, +288
SiNi3 (Pmmn) -0.422, +295
In9Ni13 (C2/m) -0.206, +359
In2Ni3 (P63/mmc) -0.203, +371
InSiNi6 (P4/mmm) -0.281, +436
InSiNi5 (P4/mmm) -0.246, +437
SiNi4 (I4/m) -0.326, +439
In3Ni5 (Pbam) -0.157, +441
InNi2 (Cm) -0.144, +493
SiNi5 (Cmmm) -0.284, +513
In3Ni7 (P-1) -0.156, +513
Si2Ni9 (Pnma) -0.265, +518
InNi2 (P63/mmc) -0.108, +529
InNi3 (P63/mmc) -0.137, +580
InNi3 (I4/mmm) -0.121, +596
InNi3 (Pm-3m) -0.113, +604
SiNi7 (Fm-3m) -0.206, +631
SiNi8 (I4/mmm) -0.184, +666
InNi5 (Cmmm) -0.060, +737
InNi8 (I4/mmm) -0.025, +825
Ni (Fm-3m) 0.000, +956
Ni (P63/mmc) 0.021, +977
Ni (Im-3m) 0.082, +1038

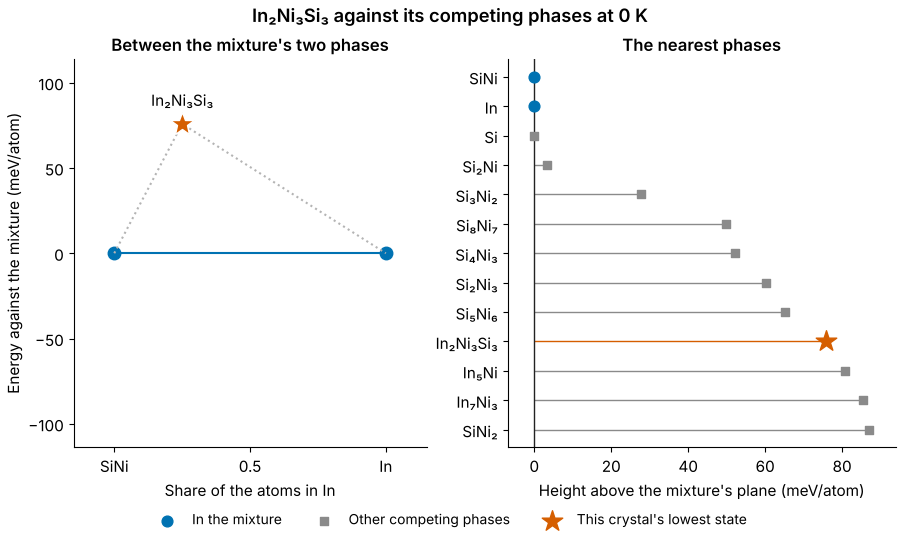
At 0 K the lowest state of In2Ni3Si3 lies 75.9 meV/atom above the lowest mixture of the competing phases that were tried, which by shares of the atoms is 75% SiNi and 25% In. On the right, the lowest form of each nearby phase is set against a plane through the mixture's energies. With fewer phases than elements that plane isn't unique, so the other phases' heights depend on its choice.

## The polymorphs against temperature

A polymorph is one ordered structure, or one framework with all its orderings, and states of nearly the same structure count as one. Its free energy is its static energy, with the free energy of its own orderings if it has any, plus harmonic vibrations, which for a framework are interpolated between those of up to three orderings. The symmetry copies of a framework's lowest ordering don't count as entropy in it. Polymorphs don't mix: at each temperature the crystal takes the one of lowest free energy. The harmonic estimate flatters floppy frameworks, above all when hot, and knows nothing of melting. Orderings are worked out for only a few frameworks at most, so any other polymorph has no entropy of mixing, and its free energy is an upper bound.

The polymorphs in order of free energy at 300 K, with the space group (at a tolerance of its own, so it can differ from the other tables') and the volume in Å³/atom of the lowest state, and the energy in meV per atom above the products: static, and then the free energy at 100, 300, 600 and 900 K:
S1, P-1, 15.08: +75.9; +74.8, +75.6, +76.0, +76.3
S3, P1, 15.20: +81.2; +79.6, +79.4, +78.2, +77.0
S4, P-1, 15.26: +83.2; +81.7, +81.6, +80.8, +79.8
S5, C2/m, 14.98: +83.5; +82.3, +83.2, +83.8, +84.2
S8, P1, 15.14: +85.8; +84.6, +85.2, +85.4, +85.3
S7, P-1, 15.28: +85.5; +84.5, +85.2, +85.4, +85.4 (its lowest state is S6)
S26, P1, 15.30: +88.0; +86.2, +85.4, +83.5, +81.5
S21, P1, 15.12: +87.3; +85.7, +85.6, +84.7, +83.5
S10, P1, 15.15: +86.3; +85.1, +85.7, +85.9, +85.9
S9, Cm, 15.01: +86.2; +85.1, +86.1, +86.8, +87.4
S16, C2/m, 15.55: +86.5; +85.8, +86.2, +86.1, +85.9 (its lowest state is S13)
S23, P1, 15.13: +87.5; +86.0, +86.3, +85.8, +85.2
S14, P1, 15.30: +86.4; +85.5, +86.3, +86.7, +87.0 (its lowest state is S11)
S15, Cm, 15.59: +86.5; +85.7, +86.4, +86.5, +86.5 (its lowest state is S12)
S33, Pmc21, 15.20: +89.8; +87.8, +87.1, +85.1, +82.9
S56, P1, 14.94: +93.5; +91.6, +91.5, +90.3, +89.0
S99, P1, 15.44: +97.2; +94.3, +92.0, +87.5, +83.0
S110, P1, 15.50: +97.7; +95.1, +93.2, +89.4, +85.4
S210, P-1, 15.49: +102.3; +103.5, +107.0, +112.0, +116.9
S248, Cm, 14.89: +103.9; +104.2, +107.5, +111.8, +115.9

Would In2Ni3Si3 split into other compounds? At each temperature in K, its lowest polymorph, that polymorph's free energy in meV per atom above the products', so that it splits where this is positive, and the reaction:
0 (static): S1, +75.9; In2Ni3Si3 → 3 SiNi + 2 In
100: S1, +74.8; In2Ni3Si3 → 3 SiNi + 2 In
200: S1, +75.3; In2Ni3Si3 → 3 SiNi + 2 In
300: S1, +75.6; In2Ni3Si3 → 3 SiNi + 2 In
450: S1, +75.9; In2Ni3Si3 → 3 SiNi + 2 In
600: S1, +76.0; In2Ni3Si3 → 3 SiNi + 2 In
750: S1, +76.2; In2Ni3Si3 → 3 SiNi + 2 In
900: S1, +76.3; In2Ni3Si3 → 3 SiNi + 2 In

In this potential, at 100, 200, 300, 450, 600, 750 and 900 K In2Ni3Si3 is unstable, and would split into In and SiNi. The products are the lowest mixture of the competing phases at each temperature, as ordered harmonic solids or ideal gases at 1 bar. There are no liquids, so a temperature at which a gas appears is rough. They form no solid solutions, which flatters a hot crystal. Nothing here says how fast it would split.

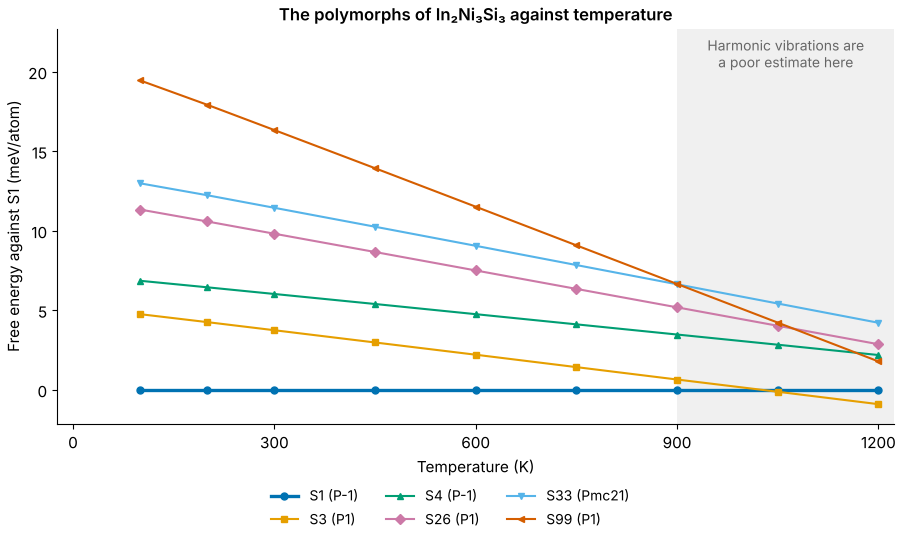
The free energies of the 6 polymorphs that come nearest to the lowest at some temperature up to 900 K, each with harmonic vibrations and any orderings of its own. The lowest is S1 from 100 to 900 K. The next is S3 at 300 K, 3.7 meV/atom higher, and S3 at 900 K, 0.6 meV/atom higher.

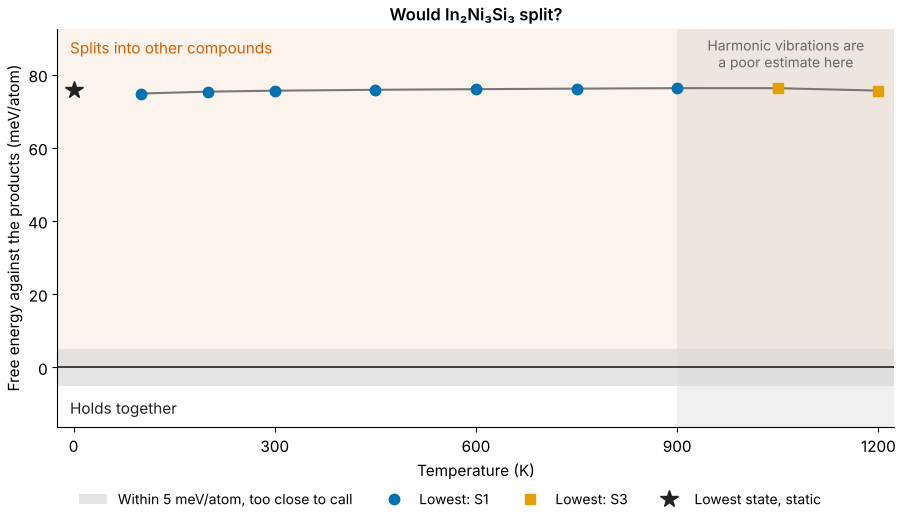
The free energy of the lowest polymorph against the lowest products at each temperature, in the learned potential with harmonic vibrations on both sides. It lies at +75.6 meV/atom at 300 K and +76.3 at 900 K. The products are In and SiNi at 300 K, and the same at 900 K. They form no solid solutions, and nothing is allowed to melt.
